# Isotope shifts of the vibrations: SrVPo3, polymorph S1

The nominal charges in SrVPo3 are Sr +2, V +4 and Po -2.

The modes are from r²SCAN+rVV10 with a Hubbard U of 4.26 eV on V, in our DFT code. The log of the vibrations tells of the spins and the U.

Changing an isotope changes the masses and leaves the force constants alone, so the shifts show which atoms each line belongs to. The dynamical matrix was built again from the force constants that were calculated for the vibrations at Γ, with each of the elements below in turn given another mass, and modes were paired by the overlap of their eigenvectors. A star marks a pair whose squared overlap is under 0.7, where the new mass mixes neighbouring modes and the shift means little. The masses are physical constants.

| Element | Usual mass (amu) | Substituted mass (amu) |
| --- | --- | --- |
| Sr | 87.620 | 85.909 |

| cm⁻¹ | Symmetry | Sr's share (%), and shift with ⁸⁶Sr (cm⁻¹) |
| --- | --- | --- |
| 16.5 | A | 16, 0.03 |
| 22.4 | A | 2, 0.00 |
| 26.1 | A | 5, 0.01 |
| 29.6 | A | 29, 0.09 |
| 38.9 | A | 34, 0.13 |
| 39.9 | A | 25, 0.10 |
| 41.7 | A | 9, 0.04 |
| 43.2 | A | 26, 0.11 |
| 44.5 | A | 23, 0.10 |
| 44.8 | A | 13, 0.06 |
| 47.2 | A | 2, 0.01 |
| 47.7 | A | 19, 0.09 |
| 49.9 | A | 3, 0.01 |
| 51.6 | A | 11, 0.06 |
| 52.1 | A | 11, 0.06 |
| 54.2 | A | 10, 0.05 |
| 56.6 | A | 26, 0.14 |
| 59.2 | A | 6, 0.03 |
| 63.5 | A | 33, 0.20 |
| 64.1 | A | 25, 0.16 |
| 66.8 | A | 12, 0.08 |
| 68.3 | A | 20, 0.14 |
| 73.2 | A | 41, 0.30 |
| 76.4 | A | 37, 0.27 |
| 76.9 | A | 14, 0.10 |
| 79.2 | A | 33, 0.26 |
| 81.6 | A | 42, 0.33 |
| 82.4 | A | 15, 0.14 |
| 83.8 | A | 13, 0.11 |
| 85.2 | A | 16, 0.14 |
| 85.6 | A | 11, 0.09 |
| 89.9 | A | 39, 0.33 |
| 91.3 | A | 28, 0.28 |
| 93.6 | A | 4, 0.04 |
| 94.5 | A | 58, 0.55 |
| 98.5 | A | 35, 0.33 |
| 100.1 | A | 65, 0.65 |
| 102.7 | A | 14, 0.13 |
| 104.2 | A | 64, 0.66 |
| 105.2 | A | 35, 0.37 |
| 107.0 | A | 25, 0.28 |
| 108.9 | A | 28, 0.32 |
| 113.3 | A | 10, 0.08 |
| 114.8 | A | 55, 0.66 |
| 117.4 | A | 54, 0.64 |
| 125.5 | A | 53, 0.94* |
| 125.9 | A | 14, -0.09* |
| 162.7 | A | 0, 0.00 |
| 165.1 | A | 0, 0.00 |
| 168.2 | A | 0, 0.00 |
| 174.0 | A | 0, 0.00 |
| 180.1 | A | 0, 0.00 |
| 183.0 | A | 0, 0.00 |
| 189.0 | A | 0, 0.00 |
| 199.9 | A | 0, 0.00 |
| 202.7 | A | 0, 0.01 |
| 219.6 | A | 0, 0.00 |

For a small change of mass, or a mode that the element dominates, and unless the mode mixes with a near one of its own symmetry, a shift is close to ω[√(1 − s(1 − m/m′)) − 1], where m and m′ are the two masses and s is the element's share of the kinetic energy. That is exact for a diatomic molecule, and for any mode to first order in the change of mass. For the mode at 104 cm⁻¹ (A) with ⁸⁶Sr that is 104.2 × [√(1 − 0.637 × -0.0199) − 1] = 0.66 cm⁻¹, against 0.66 from the whole matrix. The shifts are harmonic, and leave out the change of volume and the disorder of a mixture of isotopes.

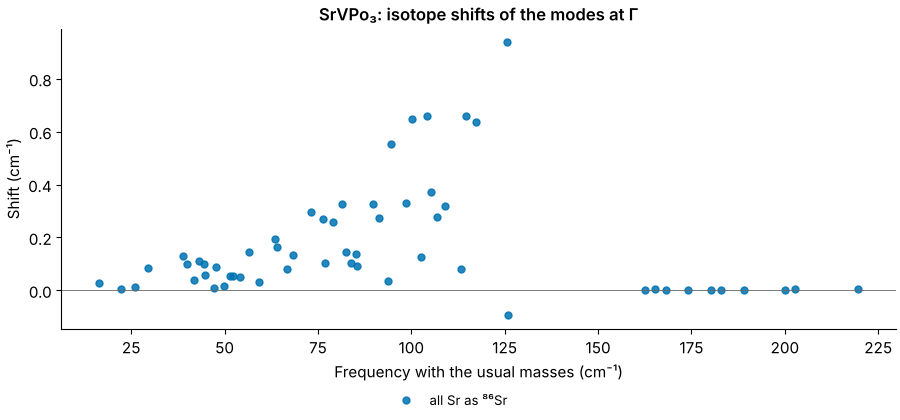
How far each real mode at Γ of polymorph S1 of SrVPo3 moves when all atoms of one element are given another isotope's mass.
